# Phonon polaritons: Dy5Al2N3F12, polymorph S1

The nominal charges in Dy5Al2N3F12 are Dy +3, Al +3, N -3 and F -1.

The modes are from r²SCAN+rVV10, and the response to a field from r²SCAN, in our DFT code. The log of the vibrations tells of the 4f electrons.

Light and a polar vibration of the same frequency mix into a phonon polariton. Its wave vector is k = 2πν√ε(ν), where ε(ν) is ε∞ plus each mode's S/(ν₀² − ν²). The strengths S follow from the Born charges and the modes, and are printed in the log of the infrared spectrum.

With ε∞ of 2.996, 2.975 and 2.881 along x, y and z, and without damping, these give the following. A dash marks a negative permittivity, at which no wave travels. Only the diagonal is used, which is approximate in a crystal of this low symmetry.

| cm⁻¹ | ε xx | ε yy | ε zz | k/2π along x, y, z's fields (cm⁻¹) |
| --- | --- | --- | --- | --- |
| 15.4 | 10.69 | 10.22 | 10.12 | 50 49 49 |
| 30.4 | 11.30 | 10.62 | -54.50 | 102 99 – |
| 45.4 | 13.28 | 11.83 | 9.07 | 165 156 137 |
| 60.4 | 249.82 | 80.28 | 9.66 | 955 541 188 |
| 75.4 | 5.03 | 11.58 | 10.70 | 169 257 247 |
| 90.4 | 10.26 | 3.99 | 17.46 | 290 181 378 |
| 105.4 | 7.41 | 2.37 | 8.83 | 287 162 313 |
| 120.4 | 8.36 | 1.41 | 10.65 | 348 143 393 |
| 135.4 | 10.09 | 8.61 | 9.66 | 430 397 421 |
| 150.4 | 17.61 | 25.62 | 12.83 | 631 761 539 |
| 165.4 | -10.82 | 15.43 | 10.02 | – 650 524 |
| 180.4 | 40.27 | 191.38 | 23.88 | 1145 2496 882 |
| 195.4 | 10.31 | 0.03 | 121.84 | 627 35 2157 |
| 210.4 | -6.98 | 10.85 | 33.61 | – 693 1220 |
| 225.4 | -1.89 | -2.95 | 13.67 | – – 833 |
| 240.4 | 136.73 | 7.76 | 58.14 | 2811 670 1833 |
| 255.4 | -0.59 | 2.88 | 15.07 | – 434 992 |
| 270.4 | 4.06 | 5.54 | 551.07 | 545 636 6348 |
| 285.4 | 4.92 | 8.46 | 8.44 | 633 830 829 |
| 300.4 | 12.08 | 94.07 | -1112.42 | 1044 2914 – |
| 315.4 | 8.18 | 23.36 | -8.68 | 902 1524 – |
| 330.4 | -6.29 | 3.42 | 0.44 | – 611 219 |
| 345.4 | 1.91 | -16.20 | -1.81 | 477 – – |
| 360.4 | 11.85 | -8.72 | -5.58 | 1241 – – |
| 375.4 | -1.21 | 5.37 | -3.20 | – 870 – |
| 390.4 | 5.42 | -2.03 | 2.65 | 909 – 636 |
| 405.4 | -0.72 | 0.21 | 5.36 | – 185 939 |
| 420.4 | -5.56 | 0.48 | -16.49 | – 290 – |
| 435.4 | 165.55 | 35.51 | 1.86 | 5602 2594 594 |
| 450.4 | -9.11 | -0.47 | 8.89 | – – 1343 |
| 465.4 | -0.76 | 4.28 | -3.16 | – 963 – |
| 480.4 | -0.49 | 2.81 | -0.73 | – 806 – |
| 495.4 | 0.76 | 2.03 | -0.10 | 431 706 – |
| 510.4 | 2.80 | 4.26 | -0.93 | 855 1054 – |
| 525.4 | -0.64 | 1.99 | 0.43 | – 741 346 |
| 540.4 | 1.02 | 6.29 | 0.88 | 547 1356 508 |
| 555.4 | 1.54 | 3.59 | 1.20 | 690 1053 608 |
| 570.4 | 1.92 | 6.14 | 1.43 | 790 1414 683 |
| 585.4 | 2.24 | 15.76 | 1.68 | 876 2324 759 |
| 600.4 | 2.44 | -10.16 | 1.97 | 939 – 843 |
| 615.4 | 2.72 | -1.71 | 5.06 | 1015 – 1384 |
| 630.4 | 2.99 | 0.22 | 1.84 | 1089 298 855 |
| 645.4 | 3.27 | 1.23 | 2.16 | 1167 716 949 |
| 660.4 | 3.59 | 2.01 | 2.43 | 1251 937 1030 |
| 675.4 | 3.98 | 2.93 | 2.82 | 1347 1156 1135 |
| 690.4 | 4.50 | 5.13 | 2.03 | 1465 1563 984 |
| 705.4 | 5.23 | -10.65 | 3.39 | 1614 – 1299 |
| 720.4 | 6.55 | 0.11 | 5.33 | 1844 244 1664 |
| 735.4 | 9.57 | 1.64 | -17.56 | 2275 940 – |
| 750.4 | 17.27 | 1.22 | -0.26 | 3119 830 – |
| 765.4 | -27.32 | 0.68 | 1.00 | – 632 766 |
| 780.4 | -10.37 | 0.90 | 1.56 | – 740 975 |
| 795.4 | -2.34 | 2.46 | 2.03 | – 1248 1134 |
| 810.4 | -0.86 | 3.15 | 5.96 | – 1438 1978 |
| 825.4 | 0.00 | 4.52 | 1.09 | 38 1754 862 |
| 840.4 | 0.99 | 13.03 | 2.02 | 837 3034 1194 |
| 855.4 | 0.37 | -3.99 | 3.22 | 518 – 1536 |
| 870.4 | 0.83 | -0.39 | 0.04 | 794 – 165 |
| 885.4 | 1.09 | 0.54 | 1.35 | 924 653 1028 |
| 900.4 | 1.28 | 1.00 | 1.65 | 1018 900 1155 |
| 915.4 | 1.43 | 1.28 | 1.80 | 1093 1034 1228 |
| 930.4 | 1.55 | 1.47 | 1.90 | 1158 1128 1284 |
| 945.4 | 1.65 | 1.61 | 1.98 | 1216 1201 1331 |
| 960.4 | 1.74 | 1.73 | 2.04 | 1268 1263 1372 |
| 975.4 | 1.82 | 1.82 | 2.09 | 1316 1316 1411 |
| 990.4 | 1.89 | 1.90 | 2.14 | 1362 1365 1448 |
| 1005.4 | 1.95 | 1.97 | 2.18 | 1404 1410 1483 |
| 1020.4 | 2.01 | 2.03 | 2.21 | 1445 1452 1517 |
| 1035.4 | 2.06 | 2.08 | 2.24 | 1485 1492 1550 |
| 1050.4 | 2.10 | 2.12 | 2.27 | 1523 1531 1583 |
| 1065.4 | 2.14 | 2.17 | 2.30 | 1559 1568 1614 |
| 1080.4 | 2.18 | 2.20 | 2.32 | 1595 1604 1645 |
| 1095.4 | 2.21 | 2.24 | 2.34 | 1630 1638 1676 |

Where some of the whole tensor's principal values are negative and others positive the crystal is hyperbolic, and guides light on cones. These are the ranges over which the number of negative values stays the same, leaving out those narrower than 3 cm⁻¹:

| From (cm⁻¹) | To (cm⁻¹) | Signs |
| --- | --- | --- |
| 61 | 64 | one principal value negative |
| 67 | 70 | one principal value negative |
| 163 | 169 | one principal value negative |
| 185 | 188 | one principal value negative |
| 190 | 195 | one principal value negative |
| 208 | 211 | one principal value negative |
| 219 | 231 | one principal value negative |
| 234 | 238 | one principal value negative |
| 243 | 249 | two negative |
| 250 | 256 | one principal value negative |
| 260 | 264 | one principal value negative |
| 271 | 275 | one principal value negative |
| 277 | 285 | one principal value negative |
| 292 | 295 | one principal value negative |
| 296 | 300 | one principal value negative |
| 304 | 308 | two negative |
| 317 | 321 | two negative |
| 330 | 333 | one principal value negative |
| 339 | 342 | two negative |
| 344 | 348 | two negative |
| 358 | 363 | two negative |
| 374 | 378 | two negative |
| 380 | 394 | one principal value negative |
| 395 | 399 | one principal value negative |
| 403 | 408 | one principal value negative |
| 418 | 424 | two negative |
| 424 | 433 | one principal value negative |
| 439 | 443 | two negative |
| 457 | 467 | two negative |
| 468 | 487 | two negative |
| 489 | 492 | one principal value negative |
| 506 | 514 | one principal value negative |
| 520 | 531 | one principal value negative |
| 593 | 617 | one principal value negative |
| 619 | 628 | one principal value negative |
| 702 | 720 | one principal value negative |
| 733 | 746 | one principal value negative |
| 746 | 750 | two negative |
| 760 | 780 | one principal value negative |
| 780 | 811 | one principal value negative |
| 812 | 818 | one principal value negative |
| 818 | 821 | two negative |
| 821 | 831 | one principal value negative |
| 846 | 863 | one principal value negative |
| 864 | 870 | two negative |
| 870 | 876 | one principal value negative |

A flat face binds a surface polariton near where ε rises through −1, and a small sphere resonates where it rises through −2. Taking each axis as if it were isotropic, and leaving out crossings that lie within 1 cm⁻¹ of a mode with strength along that axis:

| Axis | ε = −1 (cm⁻¹) | ε = −2 (cm⁻¹) |
| --- | --- | --- |
| x | 63, 70, 167, 190, 211, 226, 247, 255, 263, 277, 307, 332, 339, 343, 376, 396, 405, 422, 437, 446, 465, 476, 524, 809, 848 | 63, 70, 167, 190, 211, 225, 246, 254, 263, 276, 307, 332, 339, 370, 374, 396, 405, 421, 437, 446, 463, 471, 523, 798, 847 |
| y | 89, 104, 120, 127, 154, 171, 183, 194, 217, 227, 235, 251, 302, 307, 320, 328, 351, 368, 393, 397, 404, 419, 442, 450, 469, 490, 521, 546, 619, 715, 747, 762, 865 | 89, 104, 120, 171, 183, 193, 217, 226, 251, 302, 307, 320, 328, 351, 367, 390, 441, 449, 469, 490, 521, 546, 614, 712, 747, 762, 860 |
| z | 112, 176, 183, 208, 214, 248, 285, 290, 311, 324, 346, 362, 371, 377, 400, 415, 432, 438, 448, 454, 510, 618, 747, 820, 868 | 112, 176, 183, 208, 214, 248, 284, 290, 310, 321, 345, 362, 369, 376, 400, 415, 430, 448, 454, 470, 509, 743, 820, 867 |

With a break of under 0.5 cm⁻¹ taken as none, the widest band in which ε is under −1 is 759.9–808.5 cm⁻¹ along x, 592.6–619.5 cm⁻¹ along y and 457.1–477.8 cm⁻¹ along z. Such a band can end within 1 cm⁻¹ of a mode, and so at a crossing that the table leaves out.

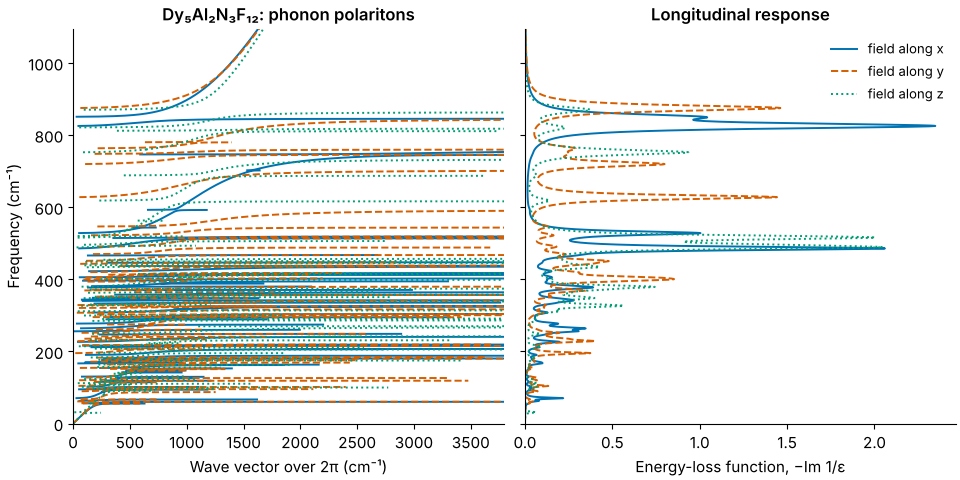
Left: the dispersion of light in polymorph S1 of Dy5Al2N3F12, without damping, for a field along each Cartesian axis. No wave travels where a curve is missing. Right: the energy-loss function with the assumed widths, which peaks at the longitudinal frequencies.

The widest ranges over which it is hyperbolic without a break, on a grid with steps of 0.18 cm⁻¹, are 760–831, 448–492 and 593–628 cm⁻¹.
